# The vibrations of Mn3VSb3O13

The nominal charges in Mn3VSb3O13 are Mn +2, V +5, Sb +5 and O -2. These are the harmonic vibrations of its low states, in a learned interatomic potential.

## S1, at 0.0 meV/atom

Harmonic phonons, in a supercell of 80 atoms: the mean frequency is 11.78 THz and the highest 27.36 THz.
At Γ, in THz: 0.00 0.00 0.00 2.84 3.41 3.66 4.12 4.54 4.71 5.10 5.59 5.81 5.95 6.15 6.33 6.48 6.92 6.93 7.27 8.09 8.19 8.43 8.75 8.89 9.22 9.28 9.66 9.81 9.95 10.37 10.91 10.98 11.72 11.99 12.35 12.58 13.31 13.54 14.23 14.64 14.94 15.40 15.88 16.09 16.30 16.39 16.90 17.44 17.88 18.55 18.94 19.42 19.92 20.71 21.06 21.82 22.06 23.26 23.93 26.78
At the few wave vectors tested for instability, no mode lies below 0.3i THz.
The zero-point energy is 73.1 meV/atom. The vibrational free energy is 49.5 meV/atom at 300 K and -143.9 at 900 K, with entropies of 2.10 and 4.98 k per atom.

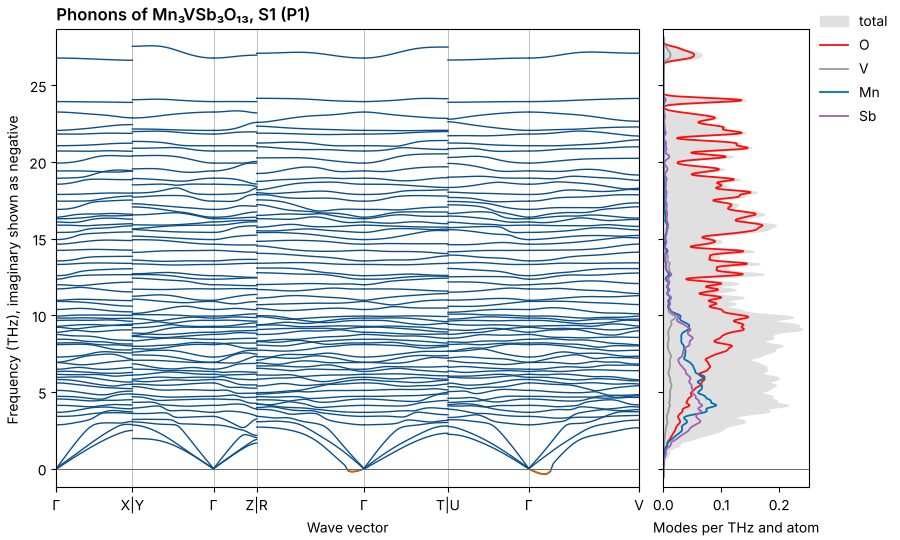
The phonon dispersion of S1, the lowest state, and its density of states by element, from finite displacements in a supercell of 640 atoms in the learned potential, with no splitting of longitudinal and transverse optical modes at Γ. A branch dips to 0.36i THz, but only where it is interpolated: at the wave vectors that the supercell holds, none is imaginary. The top tenth of the frequency range, which ends near 27.6 THz, is 80% O and 19% V by kinetic energy, and the lowest 15% of the modes are 38% Sb, 36% Mn and 21% O.

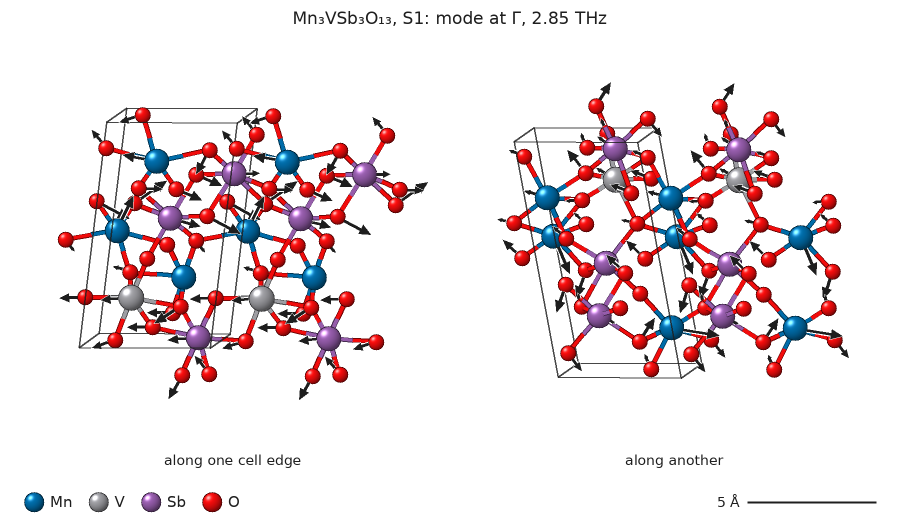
The lowest optical mode at Γ, in S1: 2.85 THz (95 cm⁻¹). By kinetic energy it is 37% Sb, 33% Mn and 24% O. The arrows give the atoms' displacements, much enlarged and seen along two edges of the cell. Those under 15% of the largest are left out.

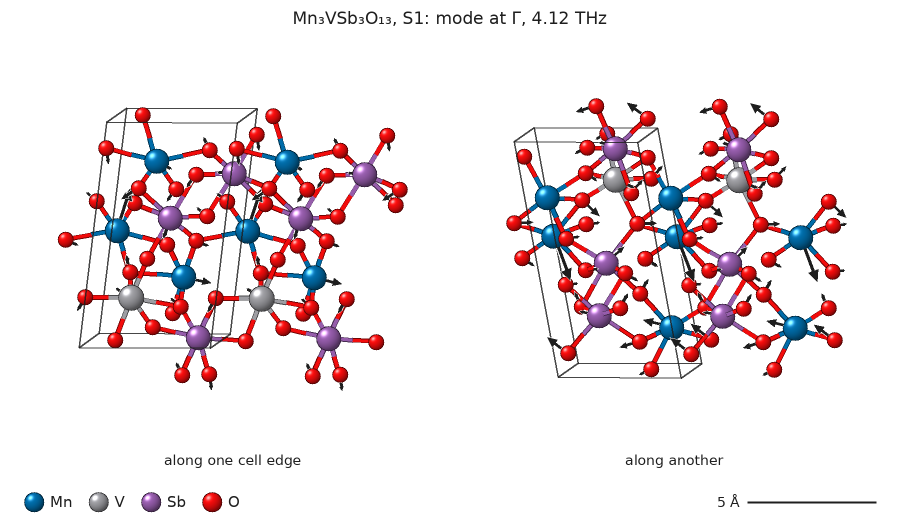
The mode at Γ in which Mn carries most of the motion, in S1: 4.12 THz (137 cm⁻¹). By kinetic energy it is 61% Mn, 22% Sb and 16% O. The arrows give the atoms' displacements, much enlarged and seen along two edges of the cell. Those under 15% of the largest are left out.

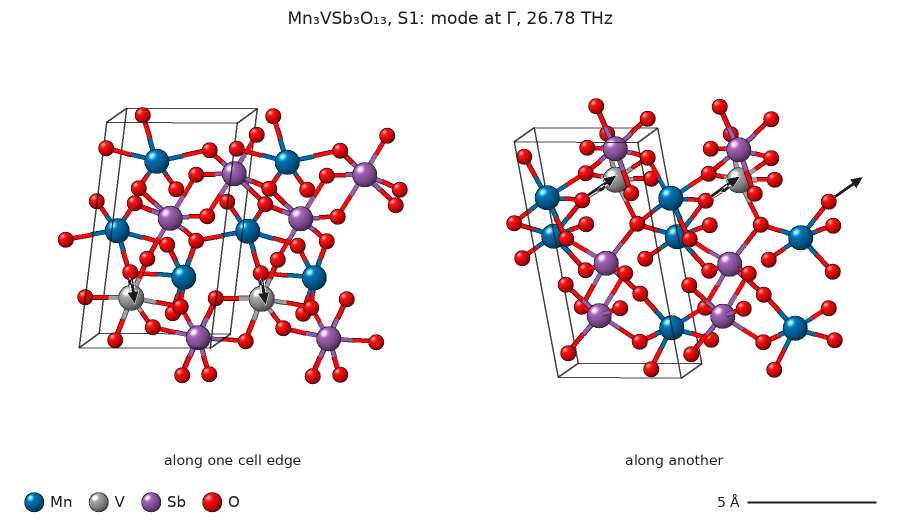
The highest mode at Γ, in S1: 26.78 THz (893 cm⁻¹). By kinetic energy it is 81% O and 18% V. The arrows give the atoms' displacements, much enlarged and seen along two edges of the cell. Those under 15% of the largest are left out.

## S2, at +2.6 meV/atom

Harmonic phonons, in a supercell of 80 atoms: the mean frequency is 11.75 THz and the highest 23.58 THz.
This small supercell only interpolates most wave vectors, so imaginary modes in it are weak evidence of instability. They came out at q = (0, 0.5, 0.5), 0.46i THz (its cell is too large to follow).
On the mesh, 0.1% of the modes came out below 0.3i THz. Imaginary modes count as real in what follows.
The zero-point energy is 72.9 meV/atom. The vibrational free energy is 48.9 meV/atom at 300 K and -145.4 at 900 K, with entropies of 2.12 and 5.00 k per atom.

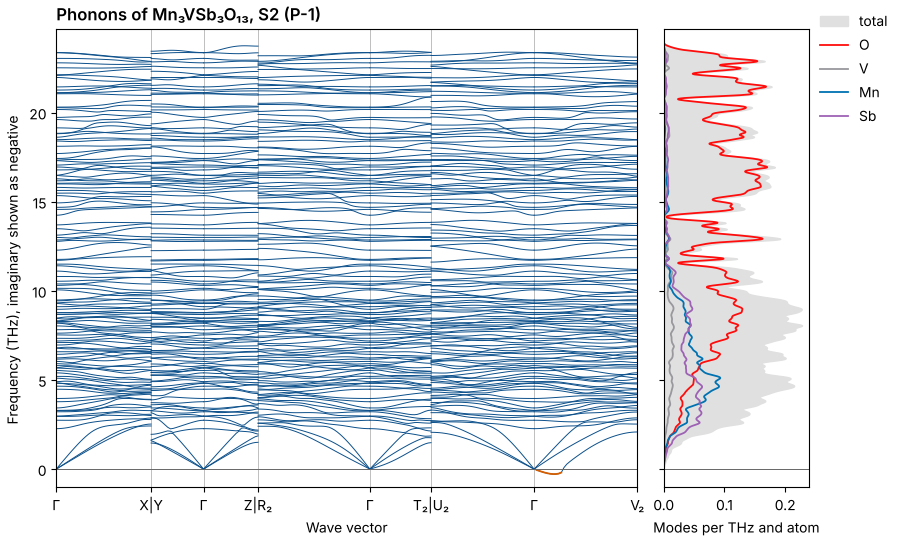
The phonon dispersion of S2, at +2.6 meV/atom, and its density of states by element, from finite displacements in a supercell of 640 atoms in the learned potential, with no splitting of longitudinal and transverse optical modes at Γ. A branch dips to 0.28i THz, but only where it is interpolated: at the wave vectors that the supercell holds, none is imaginary. The search's smaller supercell had given 0.46i THz at q = (0, 0.5, 0.5), which this one doesn't bear out. The top tenth of the frequency range, which ends near 23.7 THz, is 93% O by kinetic energy, and the lowest 15% of the modes are 39% Sb, 35% Mn and 21% O.

## S4, at +6.2 meV/atom

Harmonic phonons, in a supercell of 80 atoms: the mean frequency is 11.67 THz and the highest 28.71 THz.
At the few wave vectors tested for instability, no mode lies below 0.3i THz.
The zero-point energy is 72.4 meV/atom. The vibrational free energy is 47.5 meV/atom at 300 K and -149.6 at 900 K, with entropies of 2.17 and 5.05 k per atom.

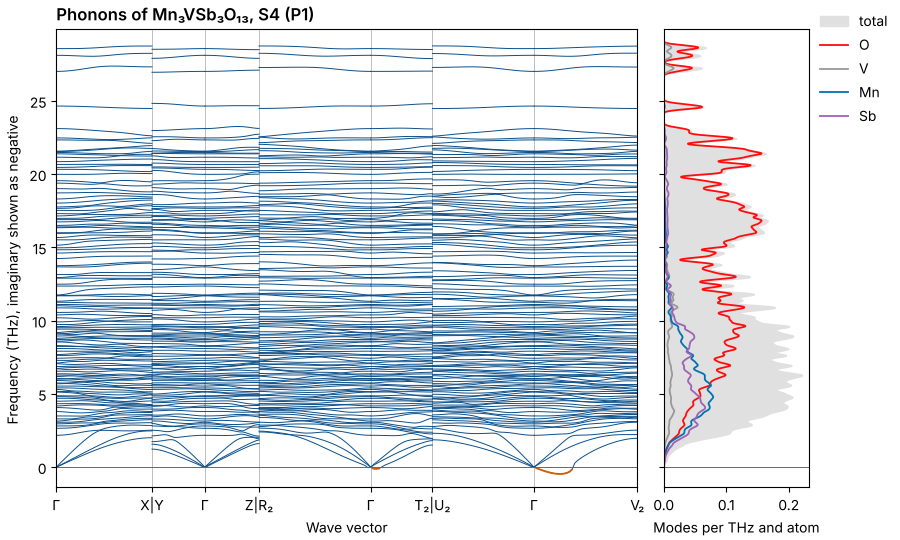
The phonon dispersion of S4, at +6.2 meV/atom, and its density of states by element, from finite displacements in a supercell of 640 atoms in the learned potential, with no splitting of longitudinal and transverse optical modes at Γ. A branch dips to 0.46i THz, but only where it is interpolated: at the wave vectors that the supercell holds, none is imaginary. The top tenth of the frequency range, which ends near 28.8 THz, is 78% O and 22% V by kinetic energy, and the lowest 15% of the modes are 35% Sb, 34% Mn and 23% O.
